# Charges and bonding: Ho2Re3H18, polymorph S1

The nominal charges in Ho2Re3H18 are Ho +3, Re +4 and H -1.

It is one ordered structure, in space group C2/c.

Bader's analysis divides space at the surfaces across which the electron density has no gradient, so that each nucleus has a basin. The basins were found in the density of all electrons, rebuilt from the projector-augmented waves, with the weights of Yu and Trinkle in critic2. The smooth valence density was then added up in them, since a grid can't resolve the cusps at the nuclei.

The cell has 46 atoms, and these vectors in Å, which fix the axes x, y and z and all fractional coordinates: a₁ = (5.1511, -3.7062, 0.0008); a₂ = (5.1511, 3.7062, 0.0008); a₃ = (-1.7553, 0.0000, 9.4181). The 4f electrons of Ho are kept in the core, so their levels, moments and transitions are left out. The density is that of r²SCAN+rVV10 in VASP at 600 eV, on a 6×6×4 mesh of k-points, and is tabulated on a grid of 96×96×144 points.

```
       N       E                     dE             d eps       ncg     rms          rms(c)
DAV:   1    -0.586641255815E+03   -0.58664E+03   -0.60423E+00 17396   0.129E+01    0.344E+01
DAV:   2    -0.586591095003E+03    0.50161E-01   -0.26387E-01 18716   0.240E+00    0.335E+01
DAV:   3    -0.586576978547E+03    0.14116E-01   -0.47033E-02 19340   0.935E-01    0.264E+01
DAV:   4    -0.586582428848E+03   -0.54503E-02   -0.23231E-02 18452   0.744E-01    0.163E+00
DAV:   5    -0.586577739778E+03    0.46891E-02   -0.69565E-03 20204   0.400E-01    0.460E-01
DAV:   6    -0.586577763600E+03   -0.23823E-04   -0.19413E-03 19252   0.151E-01    0.369E-01
DAV:   7    -0.586577760888E+03    0.27123E-05   -0.17133E-04 17940   0.548E-02    0.164E-01
DAV:   8    -0.586577753565E+03    0.73235E-05   -0.69869E-06  8596   0.223E-02
   1 F= -.58657775E+03 E0= -.58656391E+03  d E =-.276837E-01
```

This is critic2's table, with the atoms in order of atomic number. Volumes are in bohr³, each of 0.14818 Å³. The last column has the valence electrons in each basin, and the columns cp, ncp and mult, which label the sites, aren't used. Nor are Pop and Lap, the sums of the whole density and its Laplacian, which the cusps spoil.

```
* Integrated atomic properties
# Integrable properties 1 to 4
# Id   cp   ncp   Name  Z   mult     Volume            Pop             Lap          electrons
  1    1    1      H    1   --   3.29272372E+01  1.31535673E+00  3.48273692E-01  1.31248032E+00
  2    2    2      H    1   --   3.77974476E+01  1.37196140E+00  1.84185385E+00  1.36373467E+00
  3    3    3      H    1   --   3.62894990E+01  1.43828896E+00 -2.00077696E+00  1.42886081E+00
  4    4    4      H    1   --   4.60862371E+01  1.19747714E+00 -1.48547437E-01  1.19588626E+00
  5    5    1      H    1   --   3.29272372E+01  1.31535673E+00  3.48273692E-01  1.31248032E+00
  6    6    5      H    1   --   4.34309633E+01  1.32407222E+00  5.32971752E-01  1.31961271E+00
  7    7    6      H    1   --   3.57533666E+01  1.34461324E+00 -5.21585132E-02  1.34224399E+00
  8    8    7      H    1   --   4.26411534E+01  1.34475716E+00 -1.18353296E+00  1.33998786E+00
  9    9    3      H    1   --   3.62894990E+01  1.43828896E+00 -2.00077696E+00  1.42886081E+00
  10   10   1      H    1   --   3.29272372E+01  1.31535673E+00  3.48273692E-01  1.31248032E+00
  11   11   8      H    1   --   4.37256186E+01  1.29928953E+00  1.51043831E-01  1.29489631E+00
  12   12   9      H    1   --   3.74347999E+01  1.38275183E+00 -4.12790051E-01  1.37488950E+00
  13   13   5      H    1   --   4.34309633E+01  1.32407222E+00  5.32971752E-01  1.31961271E+00
  14   14   3      H    1   --   3.62894990E+01  1.43828896E+00 -2.00077696E+00  1.42886081E+00
  15   15   2      H    1   --   3.77974476E+01  1.37196140E+00  1.84185385E+00  1.36373467E+00
  16   16   2      H    1   --   3.77974476E+01  1.37196140E+00  1.84185385E+00  1.36373467E+00
  17   17   2      H    1   --   3.77974476E+01  1.37196140E+00  1.84185385E+00  1.36373467E+00
  18   18   4      H    1   --   4.60862371E+01  1.19747714E+00 -1.48547438E-01  1.19588626E+00
  19   19   9      H    1   --   3.74347999E+01  1.38275183E+00 -4.12790051E-01  1.37488950E+00
  20   20   8      H    1   --   4.37256186E+01  1.29928953E+00  1.51043831E-01  1.29489631E+00
  21   21   8      H    1   --   4.37256186E+01  1.29928953E+00  1.51043830E-01  1.29489631E+00
  22   22   9      H    1   --   3.74347999E+01  1.38275183E+00 -4.12790051E-01  1.37488950E+00
  23   23   7      H    1   --   4.26411534E+01  1.34475716E+00 -1.18353296E+00  1.33998786E+00
  24   24   9      H    1   --   3.74347999E+01  1.38275183E+00 -4.12790051E-01  1.37488950E+00
  25   25   3      H    1   --   3.62894990E+01  1.43828896E+00 -2.00077696E+00  1.42886081E+00
  26   26   8      H    1   --   4.37256186E+01  1.29928953E+00  1.51043830E-01  1.29489631E+00
  27   27   7      H    1   --   4.26411534E+01  1.34475716E+00 -1.18353296E+00  1.33998786E+00
  28   28   4      H    1   --   4.60862371E+01  1.19747714E+00 -1.48547437E-01  1.19588626E+00
  29   29   5      H    1   --   4.34309633E+01  1.32407222E+00  5.32971752E-01  1.31961271E+00
  30   30   1      H    1   --   3.29272372E+01  1.31535673E+00  3.48273692E-01  1.31248032E+00
  31   31   6      H    1   --   3.57533666E+01  1.34461324E+00 -5.21585130E-02  1.34224399E+00
  32   32   5      H    1   --   4.34309633E+01  1.32407222E+00  5.32971752E-01  1.31961271E+00
  33   33   6      H    1   --   3.57533666E+01  1.34461324E+00 -5.21585130E-02  1.34224399E+00
  34   34   7      H    1   --   4.26411534E+01  1.34475716E+00 -1.18353296E+00  1.33998786E+00
  35   35   4      H    1   --   4.60862371E+01  1.19747714E+00 -1.48547438E-01  1.19588626E+00
  36   36   6      H    1   --   3.57533666E+01  1.34461324E+00 -5.21585130E-02  1.34224399E+00
  37   37   10     Ho   67  --   1.00222673E+02  6.39163632E+01  1.87610091E+00  7.11987722E+00
  38   38   10     Ho   67  --   1.00222673E+02  6.39163632E+01  1.87610091E+00  7.11987722E+00
  39   39   10     Ho   67  --   1.00222673E+02  6.39163632E+01  1.87610091E+00  7.11987722E+00
  40   40   10     Ho   67  --   1.00222673E+02  6.39163632E+01  1.87610091E+00  7.11987722E+00
  41   41   11     Re   75  --   9.80670524E+01  7.97776356E+01 -1.07991963E+00  1.40903621E+01
  42   42   12     Re   75  --   1.01355611E+02  6.91965067E+01 -4.12478299E-01  1.43623492E+01
  43   43   12     Re   75  --   1.01355611E+02  6.91965067E+01 -4.12478299E-01  1.43623492E+01
  44   44   12     Re   75  --   1.01355611E+02  6.91965067E+01 -4.12478299E-01  1.43623492E+01
  45   45   12     Re   75  --   1.01355611E+02  6.91965067E+01 -4.12478299E-01  1.43623492E+01
  46   46   11     Re   75  --   9.80670524E+01  7.97776356E+01 -1.07991963E+00  1.40903621E+01
------------------------------------------------------------------------------------------------
  Sum                            2.42679253E+03  7.40081023E+02 -1.22102328E-11  1.62000000E+02
```

critic2 took 4.1 s, reading the grids included, with 16 threads (Intel(R) Xeon(R) Processor).

The basins hold 162.000 of the cell's 162 valence electrons, and fill 359.61 of its 359.61 Å³. An atom's charge is the valence count that the calculation gives it, less the electrons N in its basin. Its radius is that of a sphere of the basin's volume.

| Site | Atoms | Fractional position | Valence | N | Charge (e) | Volume (Å³) | Radius (Å) |
| --- | --- | --- | --- | --- | --- | --- | --- |
| Ho | 4 | 0.593 0.077 0.321 | 9 | 7.120 | +1.880 | 14.85 | 1.52 |
| Re1 | 2 | 0.394 0.606 0.250 | 15 | 14.090 | +0.910 | 14.53 | 1.51 |
| Re2 | 4 | 0.109 0.065 0.384 | 15 | 14.362 | +0.638 | 15.02 | 1.53 |
| H1 | 4 | 0.877 0.962 0.939 | 1 | 1.312 | -0.312 | 4.88 | 1.05 |
| H2 | 4 | 0.253 0.852 0.866 | 1 | 1.364 | -0.364 | 5.60 | 1.10 |
| H3 | 4 | 0.153 0.225 0.766 | 1 | 1.429 | -0.429 | 5.38 | 1.09 |
| H4 | 4 | 0.088 0.330 0.443 | 1 | 1.196 | -0.196 | 6.83 | 1.18 |
| H5 | 4 | 0.356 0.379 0.670 | 1 | 1.320 | -0.320 | 6.44 | 1.15 |
| H6 | 4 | 0.330 0.797 0.409 | 1 | 1.342 | -0.342 | 5.30 | 1.08 |
| H7 | 4 | 0.185 0.549 0.314 | 1 | 1.340 | -0.340 | 6.32 | 1.15 |
| H8 | 4 | 0.488 0.461 0.391 | 1 | 1.295 | -0.295 | 6.48 | 1.16 |
| H9 | 4 | 0.342 0.103 0.482 | 1 | 1.375 | -0.375 | 5.55 | 1.10 |

For an error bar the charges were found again in r²SCAN with lighter settings: 500 eV, a 4×4×3 mesh, a grid of 80×80×120 points and no rVV10.

```
* Integrated atomic properties
# Integrable properties 1 to 4
# Id   cp   ncp   Name  Z   mult     Volume            Pop             Lap          electrons
  1    1    1      H    1   --   3.27548464E+01  1.30425723E+00 -8.17195779E-01  1.30088723E+00
  2    2    2      H    1   --   3.77177841E+01  1.36684006E+00  1.48154586E+00  1.35809663E+00
  3    3    3      H    1   --   3.61879769E+01  1.43290482E+00  1.50309925E-01  1.42294438E+00
  4    4    4      H    1   --   4.59610587E+01  1.19535017E+00 -1.59879562E+00  1.19315863E+00
  5    5    1      H    1   --   3.27548464E+01  1.30425723E+00 -8.17195779E-01  1.30088723E+00
  6    6    5      H    1   --   4.32544137E+01  1.31935270E+00  1.48009687E-02  1.31438975E+00
  7    7    6      H    1   --   3.54901304E+01  1.33134671E+00 -3.39643239E-01  1.32852822E+00
  8    8    7      H    1   --   4.25776714E+01  1.34162380E+00  1.01347884E+00  1.33636809E+00
  9    9    3      H    1   --   3.61879769E+01  1.43290482E+00  1.50309924E-01  1.42294438E+00
  10   10   1      H    1   --   3.27548464E+01  1.30425723E+00 -8.17195779E-01  1.30088723E+00
  11   11   8      H    1   --   4.35535235E+01  1.29505942E+00  8.55507115E-02  1.29005177E+00
  12   12   9      H    1   --   3.73268118E+01  1.37855425E+00 -4.65858633E+00  1.37024099E+00
  13   13   5      H    1   --   4.32544137E+01  1.31935270E+00  1.48009687E-02  1.31438975E+00
  14   14   3      H    1   --   3.61879769E+01  1.43290482E+00  1.50309924E-01  1.42294438E+00
  15   15   2      H    1   --   3.77177841E+01  1.36684006E+00  1.48154586E+00  1.35809663E+00
  16   16   2      H    1   --   3.77177841E+01  1.36684006E+00  1.48154586E+00  1.35809663E+00
  17   17   2      H    1   --   3.77177841E+01  1.36684006E+00  1.48154586E+00  1.35809663E+00
  18   18   4      H    1   --   4.59610587E+01  1.19535017E+00 -1.59879562E+00  1.19315863E+00
  19   19   9      H    1   --   3.73268118E+01  1.37855425E+00 -4.65858633E+00  1.37024099E+00
  20   20   8      H    1   --   4.35535235E+01  1.29505942E+00  8.55507116E-02  1.29005177E+00
  21   21   8      H    1   --   4.35535235E+01  1.29505942E+00  8.55507116E-02  1.29005177E+00
  22   22   9      H    1   --   3.73268118E+01  1.37855425E+00 -4.65858633E+00  1.37024099E+00
  23   23   7      H    1   --   4.25776714E+01  1.34162380E+00  1.01347884E+00  1.33636809E+00
  24   24   9      H    1   --   3.73268118E+01  1.37855425E+00 -4.65858633E+00  1.37024099E+00
  25   25   3      H    1   --   3.61879769E+01  1.43290482E+00  1.50309924E-01  1.42294438E+00
  26   26   8      H    1   --   4.35535235E+01  1.29505942E+00  8.55507116E-02  1.29005177E+00
  27   27   7      H    1   --   4.25776714E+01  1.34162380E+00  1.01347884E+00  1.33636809E+00
  28   28   4      H    1   --   4.59610587E+01  1.19535017E+00 -1.59879562E+00  1.19315863E+00
  29   29   5      H    1   --   4.32544137E+01  1.31935270E+00  1.48009687E-02  1.31438975E+00
  30   30   1      H    1   --   3.27548464E+01  1.30425723E+00 -8.17195778E-01  1.30088723E+00
  31   31   6      H    1   --   3.54901304E+01  1.33134671E+00 -3.39643239E-01  1.32852822E+00
  32   32   5      H    1   --   4.32544137E+01  1.31935270E+00  1.48009687E-02  1.31438975E+00
  33   33   6      H    1   --   3.54901304E+01  1.33134671E+00 -3.39643239E-01  1.32852822E+00
  34   34   7      H    1   --   4.25776714E+01  1.34162380E+00  1.01347884E+00  1.33636809E+00
  35   35   4      H    1   --   4.59610587E+01  1.19535017E+00 -1.59879562E+00  1.19315863E+00
  36   36   6      H    1   --   3.54901304E+01  1.33134671E+00 -3.39643239E-01  1.32852822E+00
  37   37   10     Ho   67  --   1.00256346E+02  5.92346809E+01  2.57886796E+00  7.11847011E+00
  38   38   10     Ho   67  --   1.00256346E+02  5.92346809E+01  2.57886796E+00  7.11847011E+00
  39   39   10     Ho   67  --   1.00256346E+02  5.92346809E+01  2.57886796E+00  7.11847011E+00
  40   40   10     Ho   67  --   1.00256346E+02  5.92346809E+01  2.57886796E+00  7.11847011E+00
  41   41   11     Re   75  --   9.89633493E+01  6.87695144E+01 -8.02755496E-02  1.21301580E+01
  42   42   12     Re   75  --   1.02135896E+02  7.57682555E+01  2.12980448E+00  1.24017860E+01
  43   43   12     Re   75  --   1.02135896E+02  7.57682555E+01  2.12980448E+00  1.24017860E+01
  44   44   12     Re   75  --   1.02135896E+02  7.57682555E+01  2.12980448E+00  1.24017860E+01
  45   45   12     Re   75  --   1.02135896E+02  7.57682555E+01  2.12980448E+00  1.24017860E+01
  46   46   11     Re   75  --   9.89633493E+01  6.87695144E+01 -8.02755495E-02  1.21301580E+01
------------------------------------------------------------------------------------------------
  Sum                            2.42679253E+03  7.25411931E+02 -1.07631681E-11  1.50000003E+02
```

critic2 took 2.0 s, reading the grids included, with 16 threads (Intel(R) Xeon(R) Processor).

Then they were found with those settings in the hybrid HSE06.

```
       N       E                     dE             d eps       ncg     rms          rms(c)
DAV:   1    -0.256656602176E+03   -0.25666E+03   -0.42880E+00  5950   0.134E+01    0.270E+00
DAV:   2    -0.256689046579E+03   -0.32444E-01   -0.32115E-01  6120   0.537E+00    0.291E+00
DAV:   3    -0.256681785955E+03    0.72606E-02   -0.38668E-02  6120   0.187E+00    0.279E+00
DAV:   4    -0.256676892418E+03    0.48935E-02   -0.98537E-03  4260   0.924E-01    0.255E+00
DAV:   5    -0.256674271603E+03    0.26208E-02   -0.48063E-03  4010   0.661E-01    0.218E+00
DAV:   6    -0.256672886610E+03    0.13850E-02   -0.20917E-03  3560   0.399E-01    0.171E+00
DAV:   7    -0.256672173483E+03    0.71313E-03   -0.10427E-03  3060   0.362E-01    0.136E+00
DAV:   8    -0.256671808025E+03    0.36546E-03   -0.50969E-04  2550   0.362E-01    0.107E+00
DAV:   9    -0.256671630314E+03    0.17771E-03   -0.47793E-04  2340   0.371E-01    0.839E-01
DAV:  10    -0.256671558175E+03    0.72139E-04   -0.47584E-04  2220   0.374E-01    0.660E-01
DAV:  11    -0.256671540675E+03    0.17500E-04   -0.44240E-04  2070   0.375E-01    0.508E-01
DAV:  12    -0.256671551040E+03   -0.10366E-04   -0.41489E-04  2040   0.362E-01    0.412E-01
DAV:  13    -0.256671573248E+03   -0.22207E-04   -0.36499E-04  2040   0.347E-01    0.306E-01
DAV:  14    -0.256671599015E+03   -0.25768E-04   -0.31946E-04  2040   0.327E-01
   1 F= -.25667160E+03 E0= -.25667160E+03  d E =-.240989E-07
```

```
* Integrated atomic properties
# Integrable properties 1 to 4
# Id   cp   ncp   Name  Z   mult     Volume            Pop             Lap          electrons
  1    1    1      H    1   --   3.24123349E+01  1.29315683E+00 -7.12149374E-01  1.28992679E+00
  2    2    2      H    1   --   3.74835889E+01  1.36013249E+00  1.45179021E+00  1.35155942E+00
  3    3    3      H    1   --   3.60671053E+01  1.42915176E+00  1.24642095E-01  1.41927375E+00
  4    4    4      H    1   --   4.56895463E+01  1.18663414E+00 -1.40440161E+00  1.18474712E+00
  5    5    1      H    1   --   3.24123360E+01  1.29315688E+00 -7.12150155E-01  1.28992681E+00
  6    6    5      H    1   --   4.30075155E+01  1.31279481E+00 -3.27116033E-02  1.30799758E+00
  7    7    6      H    1   --   3.52051576E+01  1.32306816E+00 -3.04052104E-01  1.32032137E+00
  8    8    7      H    1   --   4.23053324E+01  1.33523194E+00  8.25017128E-01  1.33011891E+00
  9    9    3      H    1   --   3.60671061E+01  1.42915185E+00  1.24641802E-01  1.41927380E+00
  10   10   1      H    1   --   3.24123347E+01  1.29315683E+00 -7.12150185E-01  1.28992676E+00
  11   11   8      H    1   --   4.33609220E+01  1.28970719E+00  8.23277878E-02  1.28489962E+00
  12   12   9      H    1   --   3.71700108E+01  1.37365823E+00 -4.66171321E+00  1.36542702E+00
  13   13   5      H    1   --   4.30075157E+01  1.31279482E+00 -3.27121604E-02  1.30799759E+00
  14   14   3      H    1   --   3.60671046E+01  1.42915179E+00  1.24641587E-01  1.41927375E+00
  15   15   2      H    1   --   3.74835855E+01  1.36013226E+00  1.45179015E+00  1.35155930E+00
  16   16   2      H    1   --   3.74835881E+01  1.36013246E+00  1.45179135E+00  1.35155940E+00
  17   17   2      H    1   --   3.74835867E+01  1.36013233E+00  1.45179048E+00  1.35155933E+00
  18   18   4      H    1   --   4.56895480E+01  1.18663418E+00 -1.40440147E+00  1.18474713E+00
  19   19   9      H    1   --   3.71700112E+01  1.37365820E+00 -4.66171281E+00  1.36542702E+00
  20   20   8      H    1   --   4.33609224E+01  1.28970724E+00  8.23279097E-02  1.28489962E+00
  21   21   8      H    1   --   4.33609218E+01  1.28970722E+00  8.23277691E-02  1.28489959E+00
  22   22   9      H    1   --   3.71700109E+01  1.37365819E+00 -4.66171174E+00  1.36542702E+00
  23   23   7      H    1   --   4.23053319E+01  1.33523196E+00  8.25017013E-01  1.33011890E+00
  24   24   9      H    1   --   3.71700125E+01  1.37365828E+00 -4.66170742E+00  1.36542709E+00
  25   25   3      H    1   --   3.60671042E+01  1.42915174E+00  1.24641999E-01  1.41927372E+00
  26   26   8      H    1   --   4.33609218E+01  1.28970719E+00  8.23277580E-02  1.28489961E+00
  27   27   7      H    1   --   4.23053338E+01  1.33523202E+00  8.25017265E-01  1.33011895E+00
  28   28   4      H    1   --   4.56895486E+01  1.18663433E+00 -1.40440155E+00  1.18474718E+00
  29   29   5      H    1   --   4.30075165E+01  1.31279489E+00 -3.27120983E-02  1.30799760E+00
  30   30   1      H    1   --   3.24123347E+01  1.29315678E+00 -7.12149007E-01  1.28992677E+00
  31   31   6      H    1   --   3.52051585E+01  1.32306823E+00 -3.04052311E-01  1.32032141E+00
  32   32   5      H    1   --   4.30075162E+01  1.31279490E+00 -3.27113103E-02  1.30799760E+00
  33   33   6      H    1   --   3.52051591E+01  1.32306828E+00 -3.04052883E-01  1.32032145E+00
  34   34   7      H    1   --   4.23053337E+01  1.33523209E+00  8.25016977E-01  1.33011897E+00
  35   35   4      H    1   --   4.56895490E+01  1.18663430E+00 -1.40440144E+00  1.18474719E+00
  36   36   6      H    1   --   3.52051611E+01  1.32306838E+00 -3.04053005E-01  1.32032154E+00
  37   37   10     Ho   67  --   1.00380561E+02  5.92310189E+01  2.66282378E+00  7.11432725E+00
  38   38   10     Ho   67  --   1.00380560E+02  5.92310189E+01  2.66282369E+00  7.11432721E+00
  39   39   10     Ho   67  --   1.00380563E+02  5.92310190E+01  2.66281547E+00  7.11432734E+00
  40   40   10     Ho   67  --   1.00380563E+02  5.92310191E+01  2.66282184E+00  7.11432733E+00
  41   41   11     Re   75  --   1.00422597E+02  6.88149542E+01  5.38290737E-02  1.21744440E+01
  42   42   12     Re   75  --   1.03404765E+02  7.58110309E+01  1.94151305E+00  1.24441802E+01
  43   43   12     Re   75  --   1.03404759E+02  7.58110304E+01  1.94151416E+00  1.24441800E+01
  44   44   12     Re   75  --   1.03404750E+02  7.58110298E+01  1.94151405E+00  1.24441796E+01
  45   45   12     Re   75  --   1.03404755E+02  7.58110303E+01  1.94151337E+00  1.24441798E+01
  46   46   11     Re   75  --   1.00422594E+02  6.88149541E+01  5.38296747E-02  1.21744439E+01
------------------------------------------------------------------------------------------------
  Sum                            2.42679253E+03  7.25412249E+02 -4.03187206E-12  1.50000003E+02
```

The error bar is the root of the sum of the squares of the two changes in each element's mean. It covers the settings and the choice between these two functionals, and not the choice of how to divide space.

| Element | First run (e) | Lighter settings (e) | HSE06 (e) | ± |
| --- | --- | --- | --- | --- |
| Ho | +1.880 | +1.881 | +1.886 | 0.004 |
| Re | +0.728 | +0.689 | +0.646 | 0.058 |
| H | -0.330 | -0.324 | -0.317 | 0.009 |

Hirshfeld's rule divides space otherwise. It shares the density at each point among the atoms in proportion to their free, neutral densities, and usually gives smaller charges. Here it was applied to the smooth valence density of the first run.

```
* Integrated atomic properties
# Integrable properties 1 to 4
# Id   cp   ncp   Name  Z   mult     Volume            Pop             Lap          electrons
  1    1    1      H    1   --   2.43286784E+01  1.06105665E+00  4.22696553E-01  1.04549733E+00
  2    2    2      H    1   --   2.71043226E+01  1.10257456E+00  3.80217053E-01  1.07843667E+00
  3    3    3      H    1   --   2.51938608E+01  1.12303686E+00  3.71084943E-01  1.09663368E+00
  4    4    4      H    1   --   3.41317412E+01  1.03503388E+00  3.25761698E-01  1.02279881E+00
  5    5    1      H    1   --   2.43286784E+01  1.06105665E+00  4.22696553E-01  1.04549733E+00
  6    6    5      H    1   --   3.05071283E+01  1.07202168E+00  2.87044603E-01  1.05579961E+00
  7    7    6      H    1   --   2.51564062E+01  1.06593393E+00  3.72183117E-01  1.05132258E+00
  8    8    7      H    1   --   2.98469652E+01  1.07990764E+00  2.85499437E-01  1.06309604E+00
  9    9    3      H    1   --   2.51938608E+01  1.12303686E+00  3.71084943E-01  1.09663368E+00
  10   10   1      H    1   --   2.43286784E+01  1.06105665E+00  4.22696553E-01  1.04549733E+00
  11   11   8      H    1   --   3.13822960E+01  1.06917248E+00  3.14318827E-01  1.05321940E+00
  12   12   9      H    1   --   2.64510467E+01  1.09988819E+00  3.40631811E-01  1.07696509E+00
  13   13   5      H    1   --   3.05071283E+01  1.07202168E+00  2.87044603E-01  1.05579961E+00
  14   14   3      H    1   --   2.51938608E+01  1.12303686E+00  3.71084943E-01  1.09663368E+00
  15   15   2      H    1   --   2.71043226E+01  1.10257456E+00  3.80217053E-01  1.07843667E+00
  16   16   2      H    1   --   2.71043226E+01  1.10257456E+00  3.80217053E-01  1.07843667E+00
  17   17   2      H    1   --   2.71043226E+01  1.10257456E+00  3.80217053E-01  1.07843667E+00
  18   18   4      H    1   --   3.41317412E+01  1.03503388E+00  3.25761698E-01  1.02279881E+00
  19   19   9      H    1   --   2.64510467E+01  1.09988819E+00  3.40631811E-01  1.07696509E+00
  20   20   8      H    1   --   3.13822960E+01  1.06917248E+00  3.14318827E-01  1.05321940E+00
  21   21   8      H    1   --   3.13822960E+01  1.06917248E+00  3.14318827E-01  1.05321940E+00
  22   22   9      H    1   --   2.64510467E+01  1.09988819E+00  3.40631811E-01  1.07696509E+00
  23   23   7      H    1   --   2.98469652E+01  1.07990764E+00  2.85499437E-01  1.06309604E+00
  24   24   9      H    1   --   2.64510467E+01  1.09988819E+00  3.40631811E-01  1.07696509E+00
  25   25   3      H    1   --   2.51938608E+01  1.12303686E+00  3.71084943E-01  1.09663368E+00
  26   26   8      H    1   --   3.13822960E+01  1.06917248E+00  3.14318827E-01  1.05321940E+00
  27   27   7      H    1   --   2.98469652E+01  1.07990764E+00  2.85499437E-01  1.06309604E+00
  28   28   4      H    1   --   3.41317412E+01  1.03503388E+00  3.25761698E-01  1.02279881E+00
  29   29   5      H    1   --   3.05071283E+01  1.07202168E+00  2.87044603E-01  1.05579961E+00
  30   30   1      H    1   --   2.43286784E+01  1.06105665E+00  4.22696553E-01  1.04549733E+00
  31   31   6      H    1   --   2.51564062E+01  1.06593393E+00  3.72183117E-01  1.05132258E+00
  32   32   5      H    1   --   3.05071283E+01  1.07202168E+00  2.87044603E-01  1.05579961E+00
  33   33   6      H    1   --   2.51564062E+01  1.06593393E+00  3.72183117E-01  1.05132258E+00
  34   34   7      H    1   --   2.98469652E+01  1.07990764E+00  2.85499437E-01  1.06309604E+00
  35   35   4      H    1   --   3.41317412E+01  1.03503388E+00  3.25761698E-01  1.02279881E+00
  36   36   6      H    1   --   2.51564062E+01  1.06593393E+00  3.72183117E-01  1.05132258E+00
  37   37   10     Ho   67  --   1.57091146E+02  6.51570846E+01  5.58550242E-01  8.42611447E+00
  38   38   10     Ho   67  --   1.57091146E+02  6.51570846E+01  5.58550242E-01  8.42611447E+00
  39   39   10     Ho   67  --   1.57091146E+02  6.51570846E+01  5.58550242E-01  8.42611447E+00
  40   40   10     Ho   67  --   1.57091146E+02  6.51570846E+01  5.58550242E-01  8.42611447E+00
  41   41   11     Re   75  --   1.35328496E+02  8.06443415E+01 -2.77407557E+00  1.50043977E+01
  42   42   12     Re   75  --   1.27840294E+02  6.98323746E+01 -2.27095050E+00  1.50279174E+01
  43   43   12     Re   75  --   1.27840294E+02  6.98323746E+01 -2.27095050E+00  1.50279174E+01
  44   44   12     Re   75  --   1.27840294E+02  6.98323746E+01 -2.27095050E+00  1.50279174E+01
  45   45   12     Re   75  --   1.27840294E+02  6.98323746E+01 -2.27095050E+00  1.50279174E+01
  46   46   11     Re   75  --   1.35328496E+02  8.06443415E+01 -2.77407557E+00  1.50043977E+01
------------------------------------------------------------------------------------------------
  Sum                            2.42679253E+03  7.40081023E+02 -2.08835615E-10  1.62000000E+02
```

critic2 took 17.4 s, reading the grids included, with 16 threads (Intel(R) Xeon(R) Processor).

| Element | Valence | Mean N | Hirshfeld charge (e) | Bader charge (e) |
| --- | --- | --- | --- | --- |
| Ho | 9 | 8.426 | +0.574 | +1.880 |
| Re | 15 | 15.020 | -0.020 | +0.728 |
| H | 1 | 1.060 | -0.060 | -0.330 |

The nominal charges are oxidation states that were assumed with the composition, and not calculated, so they need not be this structure's. Against them the mean Bader charges are Ho +1.88 for +3 (63%), Re +0.73 for +4 (18%) and H -0.33 for -1 (33%).

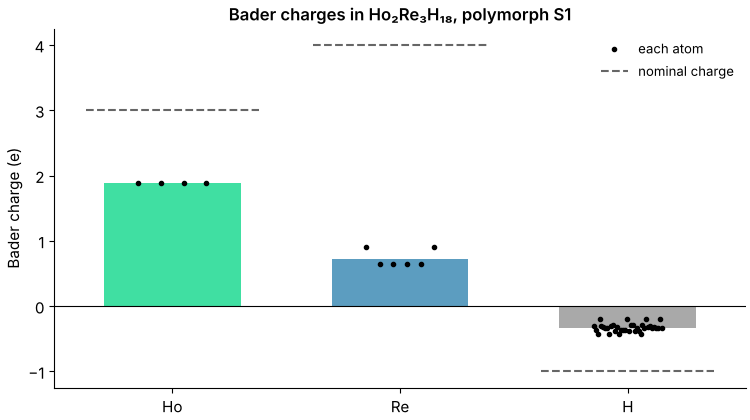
The Bader charge of each atom (dots) and each element's mean (bars), with the assumed nominal charges (dashed).

Neighbours are pairs with no third atom in the sphere that they span, and within 1.2 times either atom's nearest distance, with each distance scaled by the two covalent radii. A contact with under a fifth of the density of the densest one between the same elements is left out, as is one whose line dips twice. Along each pair's straight line the density of all electrons was interpolated, and its least value found. That lies close to the bond critical point of an unbent bond. It is low where closed shells touch, and higher where electrons are shared. Its place divides the distance into two radii.

| Pair | Distance (Å) | In the cell | Least density (e/Å³) | First radius (Å) | Second radius (Å) |
| --- | --- | --- | --- | --- | --- |
| Re2–H4 | 1.660 | 4 | 0.961 | 1.11 | 0.55 |
| Re1–H8 | 1.677 | 4 | 0.895 | 1.12 | 0.55 |
| Re1–H5 | 1.684 | 4 | 0.877 | 1.11 | 0.57 |
| Re2–H2 | 1.686 | 4 | 0.851 | 1.11 | 0.57 |
| Re2–H3 | 1.687 | 4 | 0.825 | 1.10 | 0.59 |
| Re2–H9 | 1.692 | 4 | 0.847 | 1.12 | 0.58 |
| Re1–H7 | 1.694 | 4 | 0.880 | 1.12 | 0.58 |
| Re2–H1 | 1.768 | 4 | 0.707 | 1.17 | 0.60 |
| Re1–H6 | 1.811 | 4 | 0.628 | 1.18 | 0.63 |
| Re2–H6 | 1.855 | 4 | 0.565 | 1.19 | 0.67 |
| Re2–H1 | 1.897 | 4 | 0.531 | 1.21 | 0.68 |
| Re2–Re2 | 2.856 | 2 | 0.413 | 1.43 | 1.43 |
| Ho–H3 | 2.218 | 4 | 0.270 | 1.33 | 0.89 |
| Ho–H2 | 2.220 | 4 | 0.254 | 1.33 | 0.89 |
| Ho–H3 | 2.230 | 4 | 0.248 | 1.34 | 0.89 |
| Ho–H9 | 2.274 | 4 | 0.233 | 1.36 | 0.91 |
| Ho–H7 | 2.282 | 4 | 0.212 | 1.37 | 0.91 |
| Ho–H2 | 2.325 | 4 | 0.221 | 1.37 | 0.95 |
| Ho–H8 | 2.330 | 4 | 0.208 | 1.37 | 0.96 |
| Ho–H9 | 2.332 | 4 | 0.204 | 1.40 | 0.93 |
| Ho–H5 | 2.391 | 4 | 0.185 | 1.41 | 0.98 |
| Ho–H1 | 2.474 | 4 | 0.166 | 1.43 | 1.04 |
| Ho–H6 | 2.611 | 4 | 0.117 | 1.51 | 1.10 |
| Ho–H4 | 2.643 | 4 | 0.156 | 1.48 | 1.16 |

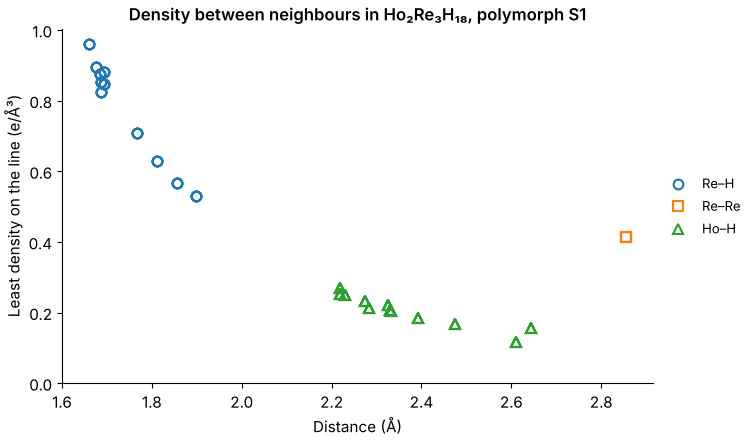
The least electron density on the straight line between each pair of neighbours, against their distance.

This is the density in e/Å³ along the densest contact of each pair of elements, against the share of the way from the first atom to the second.

| Share | Re–H, 1.66 Å | Re–Re, 2.86 Å | Ho–H, 2.22 Å |
| --- | --- | --- | --- |
| 0.15 | 179 | 19.5 | 60.6 |
| 0.20 | 58 | 7.26 | 17.5 |
| 0.25 | 22 | 3.12 | 7.4 |
| 0.30 | 11.4 | 1.44 | 3.98 |
| 0.35 | 6.75 | 0.786 | 2.19 |
| 0.40 | 4.14 | 0.533 | 1.2 |
| 0.45 | 2.61 | 0.437 | 0.671 |
| 0.50 | 1.75 | 0.413 | 0.411 |
| 0.55 | 1.28 | 0.437 | 0.299 |
| 0.60 | 1.06 | 0.533 | 0.27 |
| 0.65 | 0.97 | 0.786 | 0.293 |
| 0.70 | 0.973 | 1.44 | 0.354 |
| 0.75 | 1.05 | 3.12 | 0.462 |
| 0.80 | 1.19 | 7.26 | 0.638 |
| 0.85 | 1.4 | 19.5 | 0.911 |

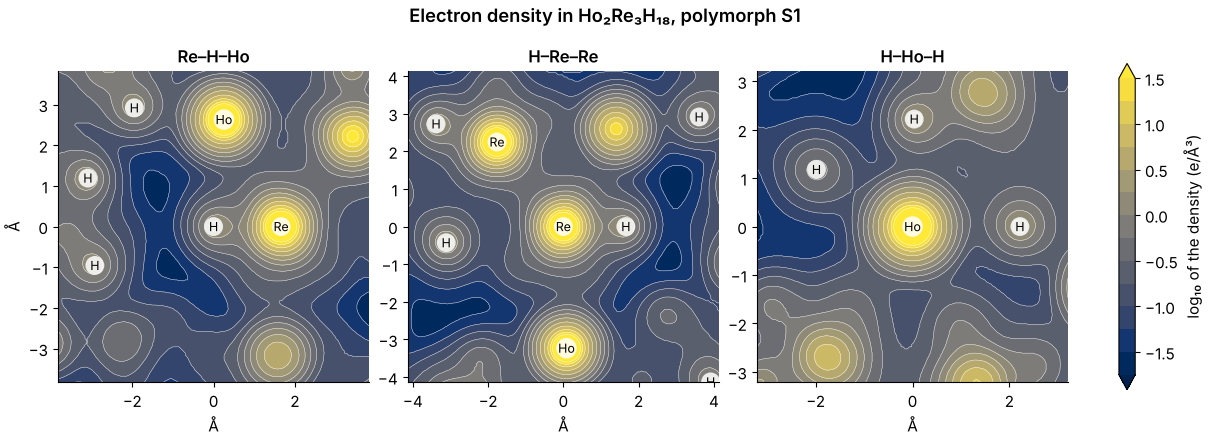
The density of all electrons in planes through Re–H–Ho, H–Re–Re and H–Ho–H, with contours a quarter of a decade apart. Atoms within 0.35 Å of a plane are labelled.

The electron localisation function, ELF, is near 1 where electrons pair, 0.5 in a uniform gas, and near 0 between closed shells. It was found from the smooth valence orbitals on a grid of 40×40×60 points, so it is only qualitative near a nucleus, and means nothing inside the cores. These are its values along the same lines.

| Share | Re–H | Re–Re | Ho–H |
| --- | --- | --- | --- |
| 0.25 | 0.84 | 0.64 | 0.20 |
| 0.30 | 0.81 | 0.45 | 0.30 |
| 0.35 | 0.76 | 0.36 | 0.33 |
| 0.40 | 0.66 | 0.41 | 0.31 |
| 0.45 | 0.54 | 0.52 | 0.24 |
| 0.50 | 0.43 | 0.59 | 0.18 |
| 0.55 | 0.40 | 0.52 | 0.16 |
| 0.60 | 0.46 | 0.41 | 0.24 |
| 0.65 | 0.61 | 0.36 | 0.47 |
| 0.70 | 0.78 | 0.45 | 0.76 |
| 0.75 | 0.90 | 0.64 | 0.91 |

| Pair | Mean ELF where the density is least |
| --- | --- |
| Re–H | 0.53 |
| Re–Re | 0.59 |
| Ho–H | 0.18 |

Its maxima above 0.6 that lie over 0.45 Å from every nucleus mark bonding pairs, lone pairs, or the closed outer shell of an anion or a cation. One this close to a heavy atom can lie inside its core. In a void with almost no density the function is unreliable. Those over 0.5 Å beyond the nearest atom's covalent radius aren't listed. This is the highest beside each site.

| Nearest site | ELF | Fractional position | Distance (Å) | Next nearest | Its distance (Å) |
| --- | --- | --- | --- | --- | --- |
| Re2 | 0.84 | 0.175 0.050 0.367 | 0.45 | H3 | 1.37 |

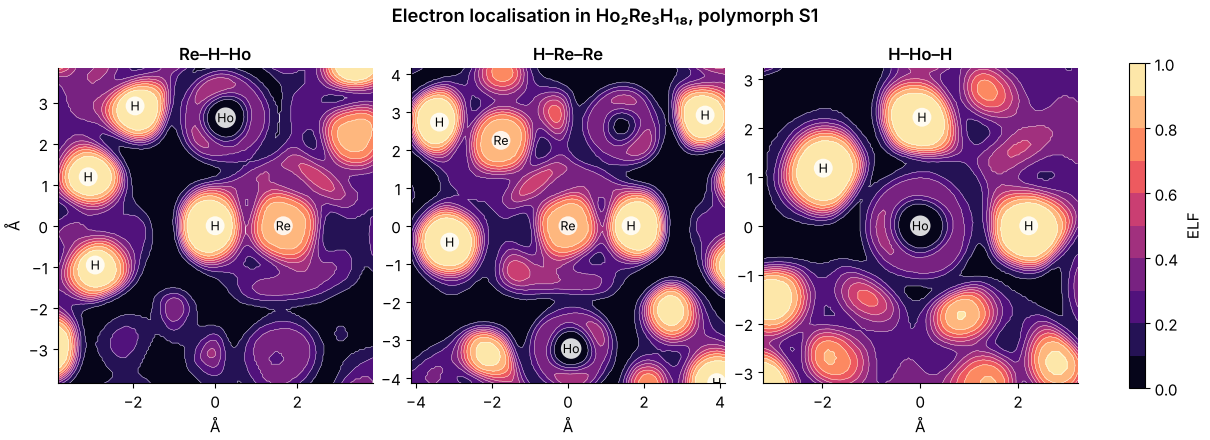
The electron localisation function of the valence electrons in planes through Re–H–Ho, H–Re–Re and H–Ho–H. Atoms within 0.35 Å of a plane are labelled, and values inside their cores mean nothing. Any specks or ragged edges where the density is low are numerical noise.

VASP averages an electron's electrostatic energy in the smooth density over a small sphere round each nucleus. Between atoms of one element, a lower energy tends to bind the core electrons more tightly. It isn't a core level, which also feels exchange and correlation, and the true shape of the atom's own shells inside its sphere. So calculated core levels can split by more or less. These are VASP's values in eV, with the atoms in order of atomic number.

```
 average (electrostatic) potential at core
       1 -32.9332       2 -32.8285       3 -32.8900       4 -32.3255       5 -32.9332
       6 -32.4699       7 -32.8420       8 -32.3338       9 -32.8900      10 -32.9332
      11 -32.3458      12 -33.0137      13 -32.4699      14 -32.8900      15 -32.8285
      16 -32.8285      17 -32.8285      18 -32.3255      19 -33.0137      20 -32.3458
      21 -32.3458      22 -33.0137      23 -32.3338      24 -33.0137      25 -32.8900
      26 -32.3458      27 -32.3338      28 -32.3255      29 -32.4699      30 -32.9332
      31 -32.8420      32 -32.4699      33 -32.8420      34 -32.3338      35 -32.3255
      36 -32.8420      37 -37.8080      38 -37.8080      39 -37.8080      40 -37.8080
      41-100.3749      42-100.2413      43-100.2413      44-100.2413      45-100.2413
      46-100.3749
```

| Site | Energy at the core (eV) | Below the element's mean (eV) | Madelung potential of the Bader charges (V) | Of the nominal charges (V) |
| --- | --- | --- | --- | --- |
| Ho | -37.808 | 0.00 | -15.76 | -28.10 |
| Re1 | -100.375 | +0.09 | -12.70 | -47.40 |
| Re2 | -100.241 | -0.04 | -8.47 | -37.90 |
| H1 | -32.933 | +0.27 | +2.82 | +18.14 |
| H2 | -32.828 | +0.16 | +5.59 | +16.25 |
| H3 | -32.890 | +0.23 | +6.41 | +17.64 |
| H4 | -32.325 | -0.34 | -0.05 | +6.63 |
| H5 | -32.470 | -0.19 | +3.09 | +8.03 |
| H6 | -32.842 | +0.18 | +3.04 | +15.49 |
| H7 | -32.334 | -0.33 | +3.14 | +10.68 |
| H8 | -32.346 | -0.32 | +2.07 | +6.27 |
| H9 | -33.014 | +0.35 | +4.52 | +12.94 |

The Madelung potentials are Ewald sums over point charges at the other nuclei. A higher one binds electrons more tightly, but it leaves out the atom's own charge and the shapes of its neighbours, so it need not follow small shifts. Their energy, E = ½ Σ qV, is -2.25 eV per atom with the Bader charges and -19.25 with the nominal ones.
